# Inelastic neutron scattering: Ta4Se3O19, polymorph S3

The nominal charges in Ta4Se3O19 are Ta +5, Se +6 and O -2.

The phonons here are calculated in the learned interatomic potential that was used for the structure search.

A neutron that creates a phonon loses that phonon's energy, so the scattering at each momentum transfer Q maps the spectrum. For one mode of angular frequency ω and eigenvector e, the strength is |Σ b·exp(−Q·U·Q/2)·(Q·e)/√m|²·(n + 1)·ħ/(2ω). Σ runs over the primitive cell's N atoms, b is the natural element's coherent scattering length in pymatgen's table, U the atom's mean square displacement, m its mass and n the mode's occupation. The dynamical matrix is taken at Q with the atoms' positions in its phases, so e already holds the phase factor through which the atoms interfere. S(Q, E) is the sum of the strengths in an energy bin, averaged over the directions of Q, and divided by N and by the bin's width. Modes under 0.1 THz are left out.

## Polymorph S3

The phonons are the learned potential's, from a supercell of 2990 atoms. In each of 40 shells of Q, 0.25 1/Å thick, 100 vectors were drawn at random. The table gives S(Q, E) in thousandths of fm² per meV and atom, averaged over ranges of Q in 1/Å. Empty rows are skipped. Below the optical modes the scattering comes from few of the vectors, and is the least sure. Warming fills the low modes, but its thermal factor also weakens every one-phonon line, so the warm spectrum can lie under the cold one at high energies.

| Energy (meV) | 20 K, Q 0 to 2 | 20 K, Q 2 to 4 | 20 K, Q 4 to 6 | 20 K, Q 6 to 8 | 20 K, Q 8 to 10 | 300 K, Q 2 to 10 |
| --- | --- | --- | --- | --- | --- | --- |
| 0.0 to 2.6 | 0.7 | 4.7 | 13.6 | 24.5 | 29.0 | 141.7 |
| 2.6 to 5.2 | 7.2 | 23.6 | 114.1 | 182.2 | 177.1 | 218.0 |
| 5.2 to 7.8 | 3.3 | 25.0 | 76.7 | 138.3 | 180.0 | 278.4 |
| 7.8 to 10.3 | 2.1 | 20.1 | 55.4 | 95.9 | 145.0 | 166.1 |
| 10.3 to 12.9 | 4.6 | 37.4 | 95.1 | 153.0 | 218.1 | 177.7 |
| 12.9 to 15.5 | 2.1 | 20.9 | 58.0 | 100.4 | 145.2 | 123.9 |
| 15.5 to 18.1 | 3.4 | 30.0 | 79.4 | 136.9 | 191.5 | 130.5 |
| 18.1 to 20.7 | 3.4 | 25.9 | 74.3 | 118.2 | 163.3 | 99.2 |
| 20.7 to 23.3 | 2.6 | 18.9 | 49.7 | 83.6 | 121.9 | 69.9 |
| 23.3 to 25.9 | 1.7 | 15.2 | 40.8 | 67.6 | 106.8 | 62.5 |
| 25.9 to 28.5 | 1.8 | 17.7 | 45.5 | 79.7 | 111.1 | 66.9 |
| 28.5 to 31.0 | 1.1 | 10.4 | 27.4 | 47.3 | 70.6 | 38.4 |
| 31.0 to 33.6 | 1.1 | 11.0 | 29.3 | 50.9 | 71.6 | 39.5 |
| 33.6 to 36.2 | 1.3 | 11.9 | 31.5 | 53.2 | 78.2 | 40.2 |
| 36.2 to 38.8 | 1.2 | 10.3 | 25.6 | 46.1 | 69.2 | 34.0 |
| 38.8 to 41.4 | 1.3 | 10.3 | 27.0 | 48.4 | 68.6 | 34.1 |
| 41.4 to 44.0 | 1.6 | 9.8 | 26.0 | 46.2 | 67.6 | 31.4 |
| 44.0 to 46.6 | 1.2 | 7.2 | 19.6 | 34.8 | 52.7 | 24.1 |
| 46.6 to 49.2 | 1.2 | 6.8 | 18.5 | 31.1 | 47.7 | 21.6 |
| 49.2 to 51.7 | 0.8 | 4.6 | 12.6 | 21.1 | 32.5 | 14.6 |
| 51.7 to 54.3 | 2.0 | 11.6 | 28.6 | 50.7 | 74.8 | 33.1 |
| 54.3 to 56.9 | 1.0 | 5.6 | 14.2 | 24.9 | 38.6 | 16.1 |
| 56.9 to 59.5 | 0.7 | 3.8 | 9.8 | 17.4 | 28.6 | 11.5 |
| 59.5 to 62.1 | 1.3 | 5.9 | 14.3 | 26.3 | 40.2 | 17.0 |
| 62.1 to 64.7 | 0.5 | 2.4 | 7.2 | 13.0 | 18.7 | 7.6 |
| 64.7 to 67.3 | 0.0 | 0.0 | 0.1 | 0.0 | 0.4 | 0.1 |
| 67.3 to 69.9 | 0.7 | 3.3 | 8.6 | 15.0 | 23.6 | 9.7 |
| 69.9 to 72.4 | 0.1 | 0.7 | 1.8 | 3.2 | 5.0 | 2.2 |
| 72.4 to 75.0 | 0.3 | 3.0 | 8.0 | 14.5 | 23.1 | 9.9 |
| 75.0 to 77.6 | 0.3 | 2.9 | 6.9 | 11.9 | 19.6 | 8.3 |
| 77.6 to 80.2 | 0.1 | 0.4 | 1.2 | 2.4 | 3.4 | 1.5 |
| 80.2 to 82.8 | 0.1 | 1.1 | 2.8 | 4.6 | 7.4 | 3.1 |
| 82.8 to 85.4 | 0.1 | 0.9 | 1.9 | 4.1 | 5.5 | 2.4 |
| 85.4 to 88.0 | 0.1 | 0.9 | 1.9 | 3.9 | 6.0 | 2.4 |
| 88.0 to 90.6 | 0.2 | 1.9 | 4.2 | 8.4 | 11.6 | 4.9 |
| 90.6 to 93.1 | 0.2 | 2.0 | 4.9 | 9.4 | 13.4 | 5.4 |
| 93.1 to 95.7 | 0.2 | 2.1 | 4.6 | 8.8 | 13.2 | 5.1 |
| 95.7 to 98.3 | 0.0 | 0.0 | 0.1 | 0.0 | 0.1 | 0.0 |
| 98.3 to 100.9 | 0.0 | 0.3 | 0.5 | 0.6 | 1.3 | 0.5 |
| 100.9 to 103.5 | 0.2 | 1.3 | 3.2 | 6.4 | 8.7 | 3.7 |
| 103.5 to 106.1 | 0.2 | 1.5 | 3.2 | 7.0 | 9.4 | 4.0 |
| 106.1 to 108.7 | 0.4 | 2.5 | 5.5 | 10.8 | 15.8 | 6.6 |
| 108.7 to 111.3 | 0.4 | 1.7 | 3.9 | 8.0 | 10.4 | 4.4 |
| 111.3 to 113.8 | 0.4 | 1.8 | 4.4 | 8.4 | 13.1 | 5.1 |
| 113.8 to 116.4 | 0.4 | 1.6 | 3.9 | 7.7 | 10.5 | 4.4 |
| 116.4 to 119.0 | 0.1 | 0.2 | 0.6 | 1.1 | 1.6 | 0.7 |
| 119.0 to 121.6 | 0.3 | 1.4 | 3.0 | 6.3 | 9.4 | 3.7 |
| 121.6 to 124.2 | 0.7 | 2.5 | 6.2 | 11.8 | 16.8 | 7.1 |
| 124.2 to 126.8 | 0.6 | 2.2 | 5.2 | 9.9 | 14.5 | 6.0 |
| 126.8 to 129.4 | 0.0 | 0.0 | 0.0 | 0.0 | 0.0 | 0.0 |
| 194.1 to 196.6 | 0.1 | 1.5 | 1.9 | 2.5 | 3.4 | 0.3 |

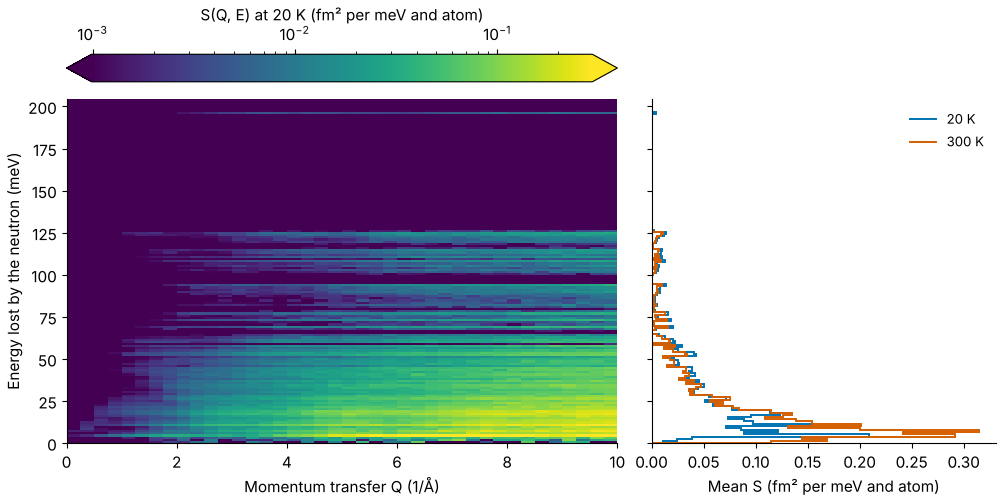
The coherent one-phonon scattering by a powder of S3 at 20 K (left, on a logarithmic scale), and its mean over Q from 2 to 10 1/Å at two temperatures (right). The speckle comes from sampling 100 vectors in each shell of Q.

These are the peaks of the mean spectrum at 20 K. A peak is a bin, 1.29 meV wide, that stands over three combined standard errors above the dip between it and any higher one. The search starts after the first bin that lies wholly above 0.1 THz, and at most the ten highest are listed.

| Energy (meV) | THz | S (fm² per meV and atom) | Standard error of S over ten batches of directions |
| --- | --- | --- | --- |
| 4.5 | 1.09 | 0.2093 | ±0.0040 |
| 7.1 | 1.72 | 0.1211 | ±0.0027 |
| 11.0 | 2.66 | 0.1548 | ±0.0020 |
| 17.5 | 4.22 | 0.1237 | ±0.0017 |
| 26.5 | 6.41 | 0.0716 | ±0.0009 |
| 34.3 | 8.29 | 0.0506 | ±0.0012 |
| 36.9 | 8.92 | 0.0455 | ±0.0007 |
| 40.8 | 9.85 | 0.0416 | ±0.0013 |
| 52.4 | 12.67 | 0.0425 | ±0.0006 |
| 57.6 | 13.92 | 0.0293 | ±0.0005 |

## Limits

As a test, six supercells were drawn from the harmonic phonons' own distribution of displacements, with zero-point motion. This is the rms force that the harmonic constants miss in them, as a share of the whole, at the first of 100, 300 and 600 K where it passes 40%. The test's supercell is smaller than the phonons', and has harmonic constants of its own. A large share need not shift an element's mean frequency much.

| T (K) | All atoms of S3 | O | Se | Ta |
| --- | --- | --- | --- | --- |
| 300 | 54% | 62% | 26% | 26% |

The bars cover the sampling alone. Incoherent scattering, absorption, scattering by several phonons and the modes' widths are left out, as is which Q and E an instrument can reach. With the force constants interpolated between the supercell's own wave vectors, S3 has imaginary modes down to 0.77i THz, which are left out of any sum that meets them. At q = (−1/8, 1/16, −1/16) in the conventional cell's reciprocal axes, interpolation gives 0.77i THz, and a supercell that holds that wave vector gives 0.67 THz. So that mode is an artefact of the interpolation. False softness tends to overstate the atoms' thermal motion, and makes other values that hang on the lowest modes less sure. In S3 54% of the rms force at 300 K isn't harmonic, so its values at that temperature and above are rough. No separate long-range electric term is added to the phonons, so the splitting of longitudinal from transverse optical modes is missing at Γ and rough near it. The potential has no spins, and magnetic scattering is left out.
